# Polymorphs under pressure: Lu3B8Sb5O24, polymorph S11

DFT here is VASP in r²SCAN+rVV10.

The nominal charges in Lu3B8Sb5O24 are Lu +3, B +3, Sb +3 and O -2.

## The polymorphs of Lu3B8Sb5O24 under pressure

Pressure favours the denser polymorph, since its free energy rises at a rate equal to its volume. All are counted from S11, which has the lowest free energy at 300 K among those calculated in DFT, though it need not have the lowest static energy. To first order, one that lies ΔF above it and differs in volume by ΔV overtakes it at P = −ΔF/ΔV, where one GPa times one Å³ is 6.2415 meV. The static energy ΔE gives a second estimate, without vibrations or the orderings' entropy.

No new runs are needed for this. A static energy is that of the polymorph's lowest state, as it was relaxed for the ranking in r²SCAN+rVV10, with no spin–orbit coupling, and a volume is the mean over its states by their shares at 300 K. The free energies are those of the polymorphs' ranking, which adds the learned potential's harmonic vibrations and the orderings' entropy to DFT's energies. A relaxation settles a volume only roughly, so a ΔV within a chosen 0.5%, here 0.06 Å³/atom, is taken to leave the crossing unresolved.

| polymorph | volume (Å³/atom) | ΔV (Å³/atom) | ΔF at 300 K (meV/atom) | static ΔE (meV/atom) | crossing at 300 K (GPa) | static crossing (GPa) |
| --- | --- | --- | --- | --- | --- | --- |
| S11 | 11.926 | 0.000 | 0.00 | 0.00 | — | — |
| S26 | 11.877 | -0.049 | +0.42 | +0.98 | unresolved | unresolved |
| S56 | 11.768 | -0.158 | +1.90 | +2.56 | 1.93 | 2.60 |
| S75 | 11.762 | -0.164 | +1.95 | +3.79 | 1.91 | 3.70 |
| S44 | 11.872 | -0.054 | +2.40 | +2.77 | unresolved | unresolved |
| S107 | 12.058 | +0.132 | +5.99 | +8.11 | none | none |
| F1 | 11.047 | -0.879 | +6.33 | -0.43 | 1.15 | already lower |
| S91 | 12.204 | +0.278 | +7.68 | +8.65 | none | none |
| F2 | 10.577 | -1.349 | +10.73 | +4.13 | 1.27 | 0.49 |
| F3 | 10.982 | -0.944 | +12.68 | +5.68 | 2.15 | 0.96 |
| S10 | 11.088 | -0.838 | +13.88 | +7.60 | 2.65 | 1.45 |
| S19 | 10.873 | -1.053 | +14.73 | +7.46 | 2.24 | 1.14 |
| S15 | 10.550 | -1.376 | +16.39 | +8.81 | 1.91 | 1.03 |
| S21 | 10.754 | -1.172 | +18.17 | +10.05 | 2.48 | 1.37 |
| S521 | 11.670 | -0.256 | +23.38 | +22.92 | above 13.2 | above 13.2 |

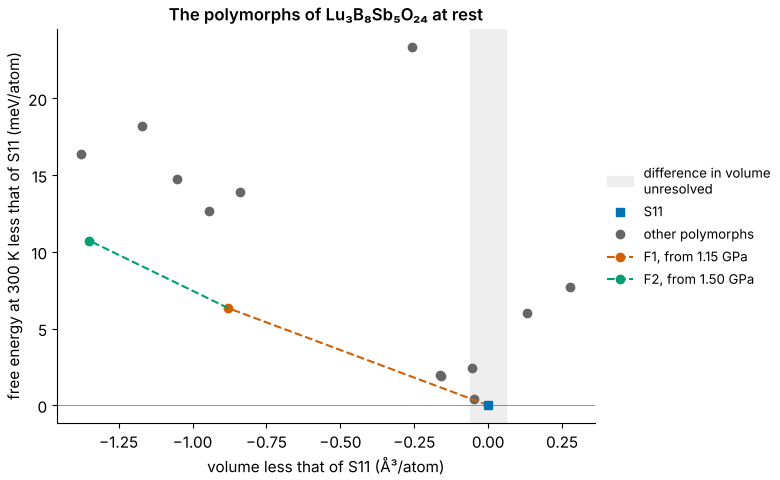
Each polymorph's free energy at 300 K against its static volume, both counted from those of S11. Pressure favours the points to the left. A dashed line leads to each polymorph that takes over, and its steepness is proportional to the pressure at which it does.

First order neglects that two polymorphs may compress differently, so it holds only at a pressure that is small beside the bulk modulus. That of S11 is 65.9 GPa, and the order is followed to a fifth of it, 13.2 GPa. At 300 K, F1 takes over from S11 at 6.33/(0.879 × 6.2415) = 1.15 GPa. Moving their difference in volume by 0.06 either way makes that 1.08 to 1.24 GPa, and each meV per atom of error in their free energies moves it by 0.18 GPa. At 300 K, F2 takes over from F1 at 4.40/(0.470 × 6.2415) = 1.50 GPa. Moving their difference in volume by 0.06 either way makes that 1.33 to 1.72 GPa, and each meV per atom of error in their free energies moves it by 0.34 GPa. Allowing for a volume that is up to 0.06 Å³/atom smaller than calculated, S26 might overtake S11 below 1.15 GPa. Allowing for a volume that is up to 0.06 Å³/atom smaller than calculated, S15 might overtake F2 below 13.2 GPa.

### How far to trust it

The thermal terms are the learned potential's and harmonic, which is poor for a polymorph with soft modes, and nothing here measures their error. The volumes are static ones at rest, so thermal expansion is left out. Only polymorphs that were calculated in DFT are compared, so a denser one that is high at rest would be missed, and so would decomposition into other compounds.
